# Polymorphs under pressure: Ba3Sr2PbSe6O18, polymorph F1

DFT here is VASP in r²SCAN+rVV10.

The nominal charges in Ba3Sr2PbSe6O18 are Ba +2, Sr +2, Pb +2, Se +4 and O -2.

## The polymorphs of Ba3Sr2PbSe6O18 under pressure

Pressure favours the denser polymorph, since its free energy rises at a rate equal to its volume. All are counted from F1, which has the lowest free energy at 300 K among those calculated in DFT, though it need not have the lowest static energy. To first order, one that lies ΔF above it and differs in volume by ΔV overtakes it at P = −ΔF/ΔV, where one GPa times one Å³ is 6.2415 meV. The static energy ΔE gives a second estimate, without vibrations or the orderings' entropy.

No new runs are needed for this. A static energy is that of the polymorph's lowest state, as it was relaxed for the ranking in r²SCAN+rVV10, with no spin–orbit coupling, and a volume is the mean over its states by their shares at 300 K. The free energies are those of the polymorphs' ranking, which adds the learned potential's harmonic vibrations and the orderings' entropy to DFT's energies. A relaxation settles a volume only roughly, so a ΔV within a chosen 0.5%, here 0.081 Å³/atom, is taken to leave the crossing unresolved.

| polymorph | volume (Å³/atom) | ΔV (Å³/atom) | ΔF at 300 K (meV/atom) | static ΔE (meV/atom) | crossing at 300 K (GPa) | static crossing (GPa) |
| --- | --- | --- | --- | --- | --- | --- |
| F1 | 16.181 | 0.000 | 0.00 | 0.00 | — | — |
| F2 | 16.344 | +0.163 | +9.30 | +9.30 | none | none |
| F3 | 16.379 | +0.198 | +9.93 | +11.74 | none | none |
| S1347 | 16.340 | +0.159 | +16.79 | +14.92 | none | none |
| S1379 | 16.314 | +0.133 | +18.09 | +16.47 | none | none |
| S1369 | 16.296 | +0.115 | +18.43 | +17.30 | none | none |
| F4 | 16.466 | +0.285 | +63.20 | +64.31 | none | none |

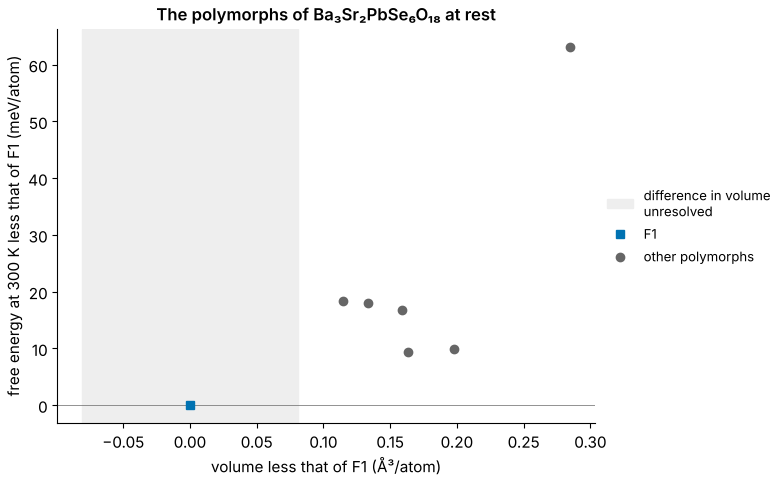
Each polymorph's free energy at 300 K against its static volume, both counted from those of F1. Pressure favours the points to the left.

First order neglects that two polymorphs may compress differently, so it holds only at a pressure that is small beside the bulk modulus. That of F1's main ordering is 56.6 GPa, and the order is followed to a fifth of it, 11.3 GPa. No polymorph that is more than 0.5% denser overtakes F1 at 300 K up to 11.3 GPa.

### How far to trust it

The thermal terms are the learned potential's and harmonic, which is poor for a polymorph with soft modes, and nothing here measures their error. The volumes are static ones at rest, so thermal expansion is left out. Only polymorphs that were calculated in DFT are compared, so a denser one that is high at rest would be missed, and so would decomposition into other compounds.
